# Thermal conductivity of the lattice: K6Rb6Tl6Hg7Au7F32, polymorph F1

The DFT runs are in VASP (r²SCAN+rVV10).

The nominal charges in K6Rb6Tl6Hg7Au7F32 are K +1, Rb +1, Tl +1, Hg +1, Au +1 and F -1.

The phonons here are calculated in the learned interatomic potential that was used for the structure search.

Phonons carry heat in two ways. Each mode travels as a particle until it is scattered, which gives κ = Σ c·v·v·τ/V from its heat capacity c, group velocity v and lifetime τ. Where branches lie closer together than their widths, heat also passes between them like a wave. That second part, the coherence, comes from the terms of the Green–Kubo formula that join two different branches at one wave vector, each weighted by a Lorentzian of their difference in frequency with the sum of their widths. It is negligible in simple crystals, but its share grows with temperature, and it can dominate in large or soft cells. Both need the modes' widths, and so the cubic part of the energy.

Polymorph F1 is an ensemble of orderings, and the values are those of ordering F1-27 (P1, 64 atoms) alone. It stands for 94% of the weight at 300 K, which is its own and that of any other orderings that weren't calculated and are assigned to it. It is periodic, so disorder among the sites isn't included.

## Polymorph F1

The structure (64 atoms in the primitive cell) is at rest in the potential, and its harmonic constants come from a supercell of 2368 atoms.

### How anharmonic it is

Six supercells were drawn at each temperature from the harmonic phonons' own distribution of displacements, with zero-point motion and without modes under 0.3 THz. The measure is the rms of the force that the harmonic constants miss, over the rms of the whole force. The test's supercell is smaller than the phonons', and has harmonic constants of its own. Perturbation theory is taken here to be rough where that passes 0.4.

| T (K) | All atoms | K | Rb | Tl | Hg | Au | F |
| --- | --- | --- | --- | --- | --- | --- | --- |
| 100 | 0.256 | 0.308 | 0.300 | 0.249 | 0.257 | 0.223 | 0.254 |
| 300 | 0.423 | 0.463 | 0.537 | 0.372 | 0.415 | 0.390 | 0.438 |
| 600 | 0.658 | 0.653 | 0.809 | 0.510 | 0.635 | 0.618 | 0.677 |

### Third-order force constants

Each atom of the primitive cell was moved by ±0.03 Å along each axis, together with each atom within 5.82 Å of it, in a supercell of 128 atoms. That took 101,448 supercells. From the force F on a third atom, Φ = −[F(+,+) − F(+,−) − F(−,+) + F(−,−)]/(4h²), where h is the step. The constants were kept for the 64,588 ordered sets of three atoms, the first in the primitive cell, that all lie within that range of one another. They should not depend on the order of the three, and averaging over the orders changed them by 1.04%. They should also sum to zero over any one atom, since moving the whole crystal costs nothing. The cut-off breaks that rule slightly, and restoring it changed them by 1.00%.

### Widths

A mode decays into two others, or merges with one, at a rate given by the golden rule, and its width is that rate over 2π. The sum runs over a mesh of 72 wave vectors, of which 38 are distinct, with tetrahedra for the conservation of energy. Natural isotopes add a width that doesn't depend on temperature. Widths here are full widths in THz, and a lifetime is τ = 1/(2π × width). These are the optical modes at Γ. The rule fails for a mode that is wider than its frequency, and overstates the isotopes' width in a flat branch. No separate long-range electric term is added to the phonons, so the splitting of longitudinal from transverse optical modes is missing at Γ and rough near it.

| Mode | THz | Width at 100 K | 300 K | 600 K | From isotopes | Lifetime at 300 K (ps) |
| --- | --- | --- | --- | --- | --- | --- |
| 4 | 0.59 | 0.0768 | 0.2439 | 0.4907 | 0.0000 | 0.653 |
| 5 | 0.62 | 0.0309 | 0.1012 | 0.2044 | 0.0000 | 1.57 |
| 6 | 0.72 | 0.0219 | 0.0718 | 0.1451 | 0.0000 | 2.22 |
| 7 | 0.75 | 0.0258 | 0.0856 | 0.1732 | 0.0000 | 1.86 |
| 8 | 0.80 | 0.0277 | 0.0933 | 0.1893 | 0.0000 | 1.71 |
| 9 | 0.85 | 0.0424 | 0.1420 | 0.2876 | 0.0000 | 1.12 |
| 10 | 0.88 | 0.0411 | 0.1337 | 0.2698 | 0.0000 | 1.19 |
| 11 | 0.95 | 0.0328 | 0.1086 | 0.2197 | 0.0000 | 1.46 |
| 12 | 1.01 | 0.0421 | 0.1366 | 0.2755 | 0.0000 | 1.17 |
| 13 | 1.05 | 0.0370 | 0.1209 | 0.2441 | 0.0000 | 1.32 |
| 14 | 1.06 | 0.0290 | 0.0950 | 0.1920 | 0.0000 | 1.67 |
| 15 | 1.09 | 0.0250 | 0.0832 | 0.1684 | 0.0000 | 1.91 |
| 16 | 1.15 | 0.0442 | 0.1481 | 0.3002 | 0.0001 | 1.07 |
| 17 | 1.20 | 0.0531 | 0.1696 | 0.3416 | 0.0000 | 0.938 |
| 18 | 1.22 | 0.0513 | 0.1656 | 0.3340 | 0.0001 | 0.960 |
| 19 | 1.28 | 0.0453 | 0.1507 | 0.3051 | 0.0001 | 1.06 |
| 20 | 1.29 | 0.0462 | 0.1513 | 0.3058 | 0.0001 | 1.05 |
| 21 | 1.34 | 0.0437 | 0.1451 | 0.2937 | 0.0001 | 1.10 |
| 22 | 1.36 | 0.0411 | 0.1343 | 0.2713 | 0.0001 | 1.18 |
| 23 | 1.37 | 0.0688 | 0.2219 | 0.4476 | 0.0001 | 0.717 |
| 24 | 1.43 | 0.0541 | 0.1747 | 0.3524 | 0.0001 | 0.911 |
| 25 | 1.46 | 0.0509 | 0.1655 | 0.3344 | 0.0001 | 0.961 |
| 26 | 1.47 | 0.0937 | 0.2939 | 0.5910 | 0.0002 | 0.541 |
| 27 | 1.51 | 0.0461 | 0.1512 | 0.3056 | 0.0001 | 1.05 |
| 28 | 1.56 | 0.0466 | 0.1514 | 0.3056 | 0.0001 | 1.05 |
| 29 | 1.59 | 0.0894 | 0.2830 | 0.5694 | 0.0002 | 0.562 |
| 30 | 1.60 | 0.0725 | 0.2336 | 0.4711 | 0.0000 | 0.681 |
| 31 | 1.65 | 0.0480 | 0.1582 | 0.3199 | 0.0001 | 1.01 |
| 32 | 1.70 | 0.0433 | 0.1406 | 0.2839 | 0.0001 | 1.13 |
| 33 | 1.73 | 0.0688 | 0.2240 | 0.4525 | 0.0001 | 0.710 |
| 34 | 1.76 | 0.0625 | 0.2038 | 0.4117 | 0.0002 | 0.780 |
| 35 | 1.76 | 0.0724 | 0.2323 | 0.4685 | 0.0001 | 0.685 |
| 36 | 1.79 | 0.0754 | 0.2428 | 0.4896 | 0.0000 | 0.656 |
| 37 | 1.84 | 0.0789 | 0.2545 | 0.5133 | 0.0001 | 0.625 |
| 38 | 1.90 | 0.0664 | 0.2160 | 0.4362 | 0.0002 | 0.736 |
| 39 | 1.91 | 0.0673 | 0.2170 | 0.4375 | 0.0003 | 0.733 |
| 40 | 1.92 | 0.0852 | 0.2732 | 0.5507 | 0.0001 | 0.582 |
| 41 | 1.97 | 0.0646 | 0.2078 | 0.4189 | 0.0002 | 0.765 |
| 42 | 2.04 | 0.0763 | 0.2451 | 0.4940 | 0.0004 | 0.648 |
| 43 | 2.05 | 0.1060 | 0.3334 | 0.6704 | 0.0000 | 0.477 |
| 44 | 2.08 | 0.0684 | 0.2193 | 0.4421 | 0.0003 | 0.725 |
| 45 | 2.10 | 0.0785 | 0.2507 | 0.5051 | 0.0001 | 0.635 |
| 46 | 2.15 | 0.0681 | 0.2178 | 0.4389 | 0.0005 | 0.729 |
| 47 | 2.18 | 0.0806 | 0.2571 | 0.5179 | 0.0004 | 0.618 |
| 48 | 2.23 | 0.1026 | 0.3308 | 0.6673 | 0.0003 | 0.481 |
| 49 | 2.29 | 0.1027 | 0.3339 | 0.6747 | 0.0002 | 0.476 |
| 50 | 2.30 | 0.1092 | 0.3520 | 0.7099 | 0.0006 | 0.451 |
| 51 | 2.35 | 0.1025 | 0.3300 | 0.6657 | 0.0002 | 0.482 |
| 52 | 2.38 | 0.1034 | 0.3346 | 0.6756 | 0.0006 | 0.475 |
| 53 | 2.42 | 0.0879 | 0.2831 | 0.5713 | 0.0002 | 0.562 |
| 54 | 2.44 | 0.0907 | 0.2903 | 0.5852 | 0.0004 | 0.547 |
| 55 | 2.49 | 0.0949 | 0.3098 | 0.6259 | 0.0006 | 0.513 |
| 56 | 2.55 | 0.0975 | 0.3167 | 0.6394 | 0.0004 | 0.502 |
| 57 | 2.57 | 0.0935 | 0.3037 | 0.6135 | 0.0004 | 0.523 |
| 58 | 2.62 | 0.1528 | 0.4885 | 0.9846 | 0.0002 | 0.326 |
| 59 | 2.66 | 0.0721 | 0.2293 | 0.4620 | 0.0002 | 0.693 |
| 60 | 2.68 | 0.1161 | 0.3807 | 0.7696 | 0.0005 | 0.417 |
| 61 | 2.72 | 0.1213 | 0.3954 | 0.7990 | 0.0003 | 0.402 |
| 62 | 2.74 | 0.0935 | 0.3019 | 0.6090 | 0.0008 | 0.526 |
| 63 | 2.79 | 0.0746 | 0.2402 | 0.4845 | 0.0003 | 0.662 |
| 64 | 2.82 | 0.0971 | 0.3145 | 0.6347 | 0.0001 | 0.506 |
| 65 | 2.85 | 0.1104 | 0.3615 | 0.7306 | 0.0005 | 0.440 |
| 66 | 2.88 | 0.1361 | 0.4394 | 0.8864 | 0.0003 | 0.362 |
| 67 | 2.90 | 0.1552 | 0.4882 | 0.9821 | 0.0001 | 0.326 |
| 68 | 2.96 | 0.1152 | 0.3643 | 0.7336 | 0.0004 | 0.436 |
| 69 | 3.01 | 0.1406 | 0.4492 | 0.9051 | 0.0005 | 0.354 |
| 70 | 3.06 | 0.0958 | 0.3090 | 0.6234 | 0.0005 | 0.514 |
| 71 | 3.09 | 0.1474 | 0.4747 | 0.9579 | 0.0002 | 0.335 |
| 72 | 3.16 | 0.1242 | 0.3988 | 0.8045 | 0.0009 | 0.398 |
| 73 | 3.20 | 0.1421 | 0.4578 | 0.9239 | 0.0005 | 0.347 |
| 74 | 3.23 | 0.1209 | 0.3921 | 0.7916 | 0.0011 | 0.405 |
| 75 | 3.26 | 0.1237 | 0.3927 | 0.7910 | 0.0004 | 0.405 |
| 76 | 3.31 | 0.1358 | 0.4446 | 0.8987 | 0.0004 | 0.358 |
| 77 | 3.32 | 0.1294 | 0.4181 | 0.8441 | 0.0005 | 0.380 |
| 78 | 3.33 | 0.1545 | 0.5037 | 1.0179 | 0.0001 | 0.316 |
| 79 | 3.37 | 0.1098 | 0.3506 | 0.7069 | 0.0005 | 0.453 |
| 80 | 3.39 | 0.1299 | 0.4126 | 0.8314 | 0.0005 | 0.385 |
| 81 | 3.45 | 0.1472 | 0.4697 | 0.9469 | 0.0003 | 0.339 |
| 82 | 3.49 | 0.1175 | 0.3683 | 0.7408 | 0.0009 | 0.431 |
| 83 | 3.50 | 0.1287 | 0.4122 | 0.8315 | 0.0010 | 0.385 |
| 84 | 3.56 | 0.1246 | 0.3964 | 0.7989 | 0.0001 | 0.401 |
| 85 | 3.63 | 0.1493 | 0.4773 | 0.9629 | 0.0009 | 0.333 |
| 86 | 3.71 | 0.1240 | 0.3995 | 0.8069 | 0.0003 | 0.398 |
| 87 | 3.73 | 0.1242 | 0.3912 | 0.7877 | 0.0007 | 0.406 |
| 88 | 3.77 | 0.1336 | 0.4189 | 0.8429 | 0.0002 | 0.380 |
| 89 | 3.81 | 0.1391 | 0.4392 | 0.8844 | 0.0003 | 0.362 |
| 90 | 3.85 | 0.1412 | 0.4435 | 0.8928 | 0.0002 | 0.359 |
| 91 | 3.92 | 0.1359 | 0.4263 | 0.8580 | 0.0009 | 0.373 |
| 92 | 3.96 | 0.1783 | 0.5647 | 1.1377 | 0.0004 | 0.282 |
| 93 | 3.99 | 0.1313 | 0.4205 | 0.8487 | 0.0009 | 0.378 |
| 94 | 4.01 | 0.1347 | 0.4194 | 0.8434 | 0.0015 | 0.378 |
| 95 | 4.03 | 0.1916 | 0.6043 | 1.2169 | 0.0003 | 0.263 |
| 96 | 4.10 | 0.1741 | 0.5443 | 1.0953 | 0.0006 | 0.292 |
| 97 | 4.13 | 0.1947 | 0.6016 | 1.2089 | 0.0008 | 0.264 |
| 98 | 4.16 | 0.1795 | 0.5742 | 1.1591 | 0.0003 | 0.277 |
| 99 | 4.28 | 0.1561 | 0.4934 | 0.9947 | 0.0003 | 0.322 |
| 100 | 4.28 | 0.1586 | 0.4999 | 1.0076 | 0.0005 | 0.318 |
| 101 | 4.32 | 0.1648 | 0.5114 | 1.0286 | 0.0005 | 0.311 |
| 102 | 4.37 | 0.1587 | 0.4877 | 0.9797 | 0.0005 | 0.326 |
| 103 | 4.39 | 0.1477 | 0.4631 | 0.9329 | 0.0009 | 0.343 |
| 104 | 4.43 | 0.1359 | 0.4236 | 0.8527 | 0.0006 | 0.375 |
| 105 | 4.47 | 0.1685 | 0.5090 | 1.0207 | 0.0003 | 0.313 |
| 106 | 4.54 | 0.2069 | 0.6425 | 1.2925 | 0.0001 | 0.248 |
| 107 | 4.61 | 0.2278 | 0.6964 | 1.3988 | 0.0017 | 0.228 |
| 108 | 4.62 | 0.1523 | 0.4614 | 0.9253 | 0.0000 | 0.345 |
| 109 | 4.64 | 0.1839 | 0.5649 | 1.1350 | 0.0009 | 0.281 |
| 110 | 4.72 | 0.1589 | 0.5091 | 1.0293 | 0.0001 | 0.313 |
| 111 | 4.79 | 0.1494 | 0.4797 | 0.9706 | 0.0006 | 0.331 |
| 112 | 4.84 | 0.1496 | 0.4542 | 0.9115 | 0.0005 | 0.350 |
| 113 | 4.88 | 0.2243 | 0.6954 | 1.3983 | 0.0001 | 0.229 |
| 114 | 4.90 | 0.1924 | 0.5859 | 1.1762 | 0.0003 | 0.271 |
| 115 | 4.94 | 0.2852 | 0.8962 | 1.8064 | 0.0005 | 0.177 |
| 116 | 4.96 | 0.1527 | 0.4623 | 0.9277 | 0.0004 | 0.344 |
| 117 | 5.06 | 0.1945 | 0.6129 | 1.2367 | 0.0001 | 0.260 |
| 118 | 5.08 | 0.1405 | 0.4265 | 0.8566 | 0.0002 | 0.373 |
| 119 | 5.17 | 0.1841 | 0.5649 | 1.1357 | 0.0002 | 0.282 |
| 120 | 5.22 | 0.2285 | 0.7244 | 1.4626 | 0.0003 | 0.220 |
| 121 | 5.24 | 0.1992 | 0.6040 | 1.2123 | 0.0006 | 0.263 |
| 122 | 5.30 | 0.1541 | 0.4945 | 1.0027 | 0.0044 | 0.319 |
| 123 | 5.36 | 0.1301 | 0.3868 | 0.7751 | 0.0002 | 0.411 |
| 124 | 5.37 | 0.2410 | 0.7476 | 1.5054 | 0.0003 | 0.213 |
| 125 | 5.41 | 0.1486 | 0.4507 | 0.9056 | 0.0008 | 0.353 |
| 126 | 5.43 | 0.1834 | 0.5537 | 1.1115 | 0.0002 | 0.287 |
| 127 | 5.47 | 0.2631 | 0.7823 | 1.5672 | 0.0002 | 0.203 |
| 128 | 5.56 | 0.2240 | 0.7001 | 1.4129 | 0.0007 | 0.227 |
| 129 | 5.58 | 0.2099 | 0.6448 | 1.2994 | 0.0038 | 0.245 |
| 130 | 5.68 | 0.2370 | 0.7112 | 1.4278 | 0.0003 | 0.224 |
| 131 | 5.70 | 0.2666 | 0.8183 | 1.6505 | 0.0001 | 0.194 |
| 132 | 5.79 | 0.2161 | 0.6534 | 1.3135 | 0.0048 | 0.242 |
| 133 | 5.89 | 0.2651 | 0.7753 | 1.5506 | 0.0001 | 0.205 |
| 134 | 5.94 | 0.2059 | 0.6017 | 1.2037 | 0.0002 | 0.264 |
| 135 | 5.97 | 0.2202 | 0.6484 | 1.2978 | 0.0003 | 0.245 |
| 136 | 6.03 | 0.2309 | 0.7038 | 1.4181 | 0.0003 | 0.226 |
| 137 | 6.10 | 0.2051 | 0.6380 | 1.2873 | 0.0026 | 0.248 |
| 138 | 6.16 | 0.3400 | 1.0114 | 2.0254 | 0.0001 | 0.157 |
| 139 | 6.24 | 0.2406 | 0.7001 | 1.3987 | 0.0001 | 0.227 |
| 140 | 6.26 | 0.2278 | 0.6752 | 1.3543 | 0.0001 | 0.236 |
| 141 | 6.44 | 0.2051 | 0.6141 | 1.2340 | 0.0001 | 0.259 |
| 142 | 6.58 | 0.2549 | 0.7583 | 1.5215 | 0.0014 | 0.209 |
| 143 | 6.65 | 0.2361 | 0.6841 | 1.3678 | 0.0001 | 0.233 |
| 144 | 6.68 | 0.2297 | 0.6800 | 1.3632 | 0.0000 | 0.234 |
| 145 | 6.76 | 0.2865 | 0.8143 | 1.6229 | 0.0001 | 0.195 |
| 146 | 6.79 | 0.2075 | 0.6122 | 1.2261 | 0.0006 | 0.260 |
| 147 | 6.83 | 0.2090 | 0.6165 | 1.2353 | 0.0000 | 0.258 |
| 148 | 7.07 | 0.2419 | 0.7164 | 1.4406 | 0.0008 | 0.222 |
| 149 | 7.07 | 0.2689 | 0.7926 | 1.5906 | 0.0003 | 0.201 |
| 150 | 7.18 | 0.2886 | 0.8447 | 1.6897 | 0.0000 | 0.188 |
| 151 | 7.24 | 0.2071 | 0.6048 | 1.2110 | 0.0001 | 0.263 |
| 152 | 7.25 | 0.3069 | 0.8659 | 1.7252 | 0.0001 | 0.184 |
| 153 | 7.34 | 0.1952 | 0.5497 | 1.0944 | 0.0000 | 0.290 |
| 154 | 7.44 | 0.3215 | 0.8855 | 1.7585 | 0.0000 | 0.180 |
| 155 | 7.53 | 0.2321 | 0.6360 | 1.2618 | 0.0001 | 0.250 |
| 156 | 7.59 | 0.2703 | 0.7465 | 1.4830 | 0.0004 | 0.213 |
| 157 | 7.61 | 0.2909 | 0.7683 | 1.5168 | 0.0000 | 0.207 |
| 158 | 7.73 | 0.2619 | 0.7435 | 1.4816 | 0.0001 | 0.214 |
| 159 | 7.81 | 0.2098 | 0.5767 | 1.1447 | 0.0000 | 0.276 |
| 160 | 7.90 | 0.2689 | 0.7445 | 1.4796 | 0.0003 | 0.214 |
| 161 | 8.02 | 0.2700 | 0.7331 | 1.4526 | 0.0001 | 0.217 |
| 162 | 8.28 | 0.4139 | 1.1264 | 2.2319 | 0.0001 | 0.141 |
| 163 | 8.38 | 0.4299 | 1.1578 | 2.2905 | 0.0000 | 0.137 |
| 164 | 8.80 | 0.3045 | 0.8243 | 1.6336 | 0.0001 | 0.193 |
| 165 | 8.87 | 0.2401 | 0.6748 | 1.3425 | 0.0000 | 0.236 |
| 166 | 9.05 | 0.1937 | 0.5647 | 1.1320 | 0.0000 | 0.282 |
| 167 | 9.11 | 0.2648 | 0.7205 | 1.4288 | 0.0000 | 0.221 |
| 168 | 9.19 | 0.2525 | 0.7048 | 1.4023 | 0.0000 | 0.226 |
| 169 | 9.25 | 0.2318 | 0.6259 | 1.2398 | 0.0000 | 0.254 |
| 170 | 9.63 | 0.2426 | 0.6690 | 1.3303 | 0.0000 | 0.238 |
| 171 | 9.67 | 0.1695 | 0.5171 | 1.0437 | 0.0000 | 0.308 |
| 172 | 9.97 | 0.2871 | 0.7419 | 1.4588 | 0.0000 | 0.215 |
| 173 | 10.03 | 0.2178 | 0.5361 | 1.0484 | 0.0006 | 0.297 |
| 174 | 10.16 | 0.2916 | 0.6987 | 1.3617 | 0.0000 | 0.228 |
| 175 | 10.38 | 0.2373 | 0.5780 | 1.1284 | 0.0000 | 0.275 |
| 176 | 10.57 | 0.2755 | 0.6864 | 1.3448 | 0.0000 | 0.232 |
| 177 | 10.76 | 0.2252 | 0.5609 | 1.0993 | 0.0001 | 0.284 |
| 178 | 10.89 | 0.2686 | 0.6561 | 1.2816 | 0.0001 | 0.243 |
| 179 | 11.06 | 0.2123 | 0.5277 | 1.0327 | 0.0002 | 0.301 |
| 180 | 11.14 | 0.2594 | 0.6186 | 1.2046 | 0.0001 | 0.257 |
| 181 | 11.24 | 0.3019 | 0.7352 | 1.4354 | 0.0000 | 0.216 |
| 182 | 11.39 | 0.2322 | 0.5686 | 1.1092 | 0.0003 | 0.280 |
| 183 | 11.50 | 0.2651 | 0.6374 | 1.2417 | 0.0001 | 0.250 |
| 184 | 11.92 | 0.2130 | 0.4937 | 0.9558 | 0.0002 | 0.322 |
| 185 | 11.97 | 0.2433 | 0.5633 | 1.0906 | 0.0000 | 0.283 |
| 186 | 12.20 | 0.2309 | 0.5384 | 1.0427 | 0.0002 | 0.295 |
| 187 | 12.35 | 0.2948 | 0.6744 | 1.3022 | 0.0000 | 0.236 |
| 188 | 13.01 | 0.1369 | 0.2952 | 0.5650 | 0.0000 | 0.539 |
| 189 | 13.12 | 0.1595 | 0.3499 | 0.6709 | 0.0000 | 0.455 |
| 190 | 13.32 | 0.1571 | 0.3403 | 0.6518 | 0.0000 | 0.468 |
| 191 | 14.07 | 0.1264 | 0.2519 | 0.4750 | 0.0000 | 0.632 |
| 192 | 14.31 | 0.1907 | 0.3828 | 0.7225 | 0.0000 | 0.416 |

Over the whole mesh at 300 K, with the branches numbered by frequency and the means weighted by heat capacity:

| Branch | Mean THz | Heat capacity (kJ/(m³ K)) | Mean speed (km/s) | Mean width (THz) | Particle conductivity (mW/(m K)) |
| --- | --- | --- | --- | --- | --- |
| 1 | 0.48 | 11.3 | 0.565 | 0.0662 | 8.0 |
| 2 | 0.54 | 11.3 | 0.687 | 0.0664 | 12.2 |
| 3 | 0.62 | 11.3 | 0.507 | 0.0938 | 3.1 |
| 4 | 0.68 | 11.5 | 0.405 | 0.1096 | 1.6 |
| 5 | 0.74 | 11.5 | 0.330 | 0.1193 | 0.7 |
| 6 | 0.80 | 11.5 | 0.264 | 0.1160 | 0.5 |
| 7 | 0.84 | 11.5 | 0.274 | 0.1124 | 0.6 |
| 8 | 0.88 | 11.5 | 0.228 | 0.1150 | 0.4 |
| 9 | 0.91 | 11.5 | 0.253 | 0.1187 | 0.4 |
| 10 | 0.95 | 11.5 | 0.193 | 0.1116 | 0.3 |
| 11 | 0.99 | 11.5 | 0.205 | 0.1233 | 0.3 |
| 12 | 1.03 | 11.4 | 0.182 | 0.1241 | 0.2 |
| 13 | 1.06 | 11.4 | 0.196 | 0.1223 | 0.2 |
| 14 | 1.09 | 11.4 | 0.188 | 0.1217 | 0.2 |
| 15 | 1.13 | 11.4 | 0.179 | 0.1214 | 0.2 |
| 16 | 1.16 | 11.4 | 0.199 | 0.1342 | 0.2 |
| 17 | 1.20 | 11.4 | 0.193 | 0.1476 | 0.2 |
| 18 | 1.23 | 11.4 | 0.165 | 0.1454 | 0.2 |
| 19 | 1.26 | 11.4 | 0.174 | 0.1392 | 0.2 |
| 20 | 1.30 | 11.4 | 0.177 | 0.1474 | 0.2 |
| 21 | 1.33 | 11.4 | 0.164 | 0.1472 | 0.1 |
| 22 | 1.36 | 11.4 | 0.189 | 0.1510 | 0.2 |
| 23 | 1.39 | 11.4 | 0.192 | 0.1620 | 0.2 |
| 24 | 1.43 | 11.4 | 0.163 | 0.1601 | 0.1 |
| 25 | 1.46 | 11.4 | 0.189 | 0.1560 | 0.2 |
| 26 | 1.50 | 11.4 | 0.176 | 0.1626 | 0.2 |
| 27 | 1.54 | 11.4 | 0.196 | 0.1751 | 0.2 |
| 28 | 1.56 | 11.4 | 0.167 | 0.1820 | 0.1 |
| 29 | 1.60 | 11.4 | 0.192 | 0.1827 | 0.2 |
| 30 | 1.63 | 11.4 | 0.171 | 0.1987 | 0.1 |
| 31 | 1.66 | 11.4 | 0.165 | 0.2029 | 0.1 |
| 32 | 1.70 | 11.4 | 0.158 | 0.1976 | 0.1 |
| 33 | 1.73 | 11.4 | 0.155 | 0.2082 | 0.1 |
| 34 | 1.75 | 11.4 | 0.145 | 0.2168 | 0.1 |
| 35 | 1.78 | 11.4 | 0.157 | 0.2115 | 0.1 |
| 36 | 1.81 | 11.4 | 0.173 | 0.2189 | 0.1 |
| 37 | 1.85 | 11.4 | 0.174 | 0.2188 | 0.1 |
| 38 | 1.88 | 11.4 | 0.138 | 0.2272 | 0.1 |
| 39 | 1.91 | 11.4 | 0.161 | 0.2231 | 0.1 |
| 40 | 1.94 | 11.4 | 0.179 | 0.2326 | 0.1 |
| 41 | 1.97 | 11.4 | 0.183 | 0.2345 | 0.1 |
| 42 | 2.00 | 11.4 | 0.156 | 0.2535 | 0.1 |
| 43 | 2.04 | 11.4 | 0.146 | 0.2502 | 0.1 |
| 44 | 2.08 | 11.4 | 0.154 | 0.2486 | 0.1 |
| 45 | 2.11 | 11.4 | 0.147 | 0.2480 | 0.1 |
| 46 | 2.15 | 11.4 | 0.156 | 0.2552 | 0.1 |
| 47 | 2.18 | 11.4 | 0.155 | 0.2715 | 0.1 |
| 48 | 2.22 | 11.4 | 0.186 | 0.2777 | 0.1 |
| 49 | 2.26 | 11.4 | 0.174 | 0.2892 | 0.1 |
| 50 | 2.29 | 11.3 | 0.163 | 0.3014 | 0.1 |
| 51 | 2.32 | 11.3 | 0.154 | 0.3078 | 0.1 |
| 52 | 2.35 | 11.3 | 0.164 | 0.3157 | 0.1 |
| 53 | 2.38 | 11.3 | 0.174 | 0.3113 | 0.1 |
| 54 | 2.43 | 11.3 | 0.178 | 0.3192 | 0.1 |
| 55 | 2.46 | 11.3 | 0.137 | 0.3068 | 0.0 |
| 56 | 2.50 | 11.3 | 0.154 | 0.3286 | 0.1 |
| 57 | 2.54 | 11.3 | 0.185 | 0.3234 | 0.1 |
| 58 | 2.58 | 11.3 | 0.208 | 0.3401 | 0.1 |
| 59 | 2.62 | 11.3 | 0.205 | 0.3377 | 0.1 |
| 60 | 2.65 | 11.3 | 0.185 | 0.3471 | 0.1 |
| 61 | 2.68 | 11.3 | 0.158 | 0.3548 | 0.1 |
| 62 | 2.72 | 11.3 | 0.187 | 0.3590 | 0.1 |
| 63 | 2.76 | 11.3 | 0.169 | 0.3770 | 0.1 |
| 64 | 2.79 | 11.3 | 0.169 | 0.3790 | 0.1 |
| 65 | 2.84 | 11.3 | 0.185 | 0.3762 | 0.1 |
| 66 | 2.87 | 11.3 | 0.176 | 0.3815 | 0.1 |
| 67 | 2.92 | 11.3 | 0.144 | 0.3631 | 0.0 |
| 68 | 2.96 | 11.3 | 0.199 | 0.3888 | 0.1 |
| 69 | 3.00 | 11.3 | 0.168 | 0.4023 | 0.1 |
| 70 | 3.05 | 11.3 | 0.159 | 0.3820 | 0.0 |
| 71 | 3.09 | 11.2 | 0.172 | 0.4021 | 0.1 |
| 72 | 3.14 | 11.2 | 0.149 | 0.3932 | 0.0 |
| 73 | 3.17 | 11.2 | 0.169 | 0.4000 | 0.1 |
| 74 | 3.21 | 11.2 | 0.159 | 0.4069 | 0.0 |
| 75 | 3.24 | 11.2 | 0.151 | 0.4322 | 0.0 |
| 76 | 3.28 | 11.2 | 0.186 | 0.4373 | 0.1 |
| 77 | 3.32 | 11.2 | 0.183 | 0.4251 | 0.1 |
| 78 | 3.36 | 11.2 | 0.154 | 0.4007 | 0.0 |
| 79 | 3.39 | 11.2 | 0.156 | 0.4147 | 0.0 |
| 80 | 3.43 | 11.2 | 0.172 | 0.4413 | 0.0 |
| 81 | 3.47 | 11.2 | 0.163 | 0.4394 | 0.0 |
| 82 | 3.50 | 11.2 | 0.167 | 0.4312 | 0.1 |
| 83 | 3.54 | 11.2 | 0.149 | 0.4409 | 0.0 |
| 84 | 3.58 | 11.2 | 0.166 | 0.4632 | 0.0 |
| 85 | 3.62 | 11.2 | 0.193 | 0.4728 | 0.1 |
| 86 | 3.67 | 11.2 | 0.187 | 0.4637 | 0.1 |
| 87 | 3.71 | 11.1 | 0.163 | 0.4501 | 0.0 |
| 88 | 3.75 | 11.1 | 0.184 | 0.4466 | 0.1 |
| 89 | 3.79 | 11.1 | 0.197 | 0.4252 | 0.1 |
| 90 | 3.83 | 11.1 | 0.180 | 0.4494 | 0.1 |
| 91 | 3.88 | 11.1 | 0.160 | 0.4556 | 0.0 |
| 92 | 3.92 | 11.1 | 0.166 | 0.4949 | 0.0 |
| 93 | 3.96 | 11.1 | 0.164 | 0.4586 | 0.0 |
| 94 | 3.99 | 11.1 | 0.177 | 0.4974 | 0.0 |
| 95 | 4.03 | 11.1 | 0.189 | 0.4981 | 0.1 |
| 96 | 4.08 | 11.1 | 0.202 | 0.5618 | 0.1 |
| 97 | 4.13 | 11.1 | 0.169 | 0.5221 | 0.0 |
| 98 | 4.18 | 11.1 | 0.208 | 0.4939 | 0.1 |
| 99 | 4.23 | 11.0 | 0.159 | 0.5385 | 0.0 |
| 100 | 4.28 | 11.0 | 0.214 | 0.5190 | 0.1 |
| 101 | 4.31 | 11.0 | 0.172 | 0.4949 | 0.0 |
| 102 | 4.35 | 11.0 | 0.177 | 0.4924 | 0.0 |
| 103 | 4.39 | 11.0 | 0.157 | 0.4939 | 0.0 |
| 104 | 4.43 | 11.0 | 0.161 | 0.5222 | 0.0 |
| 105 | 4.47 | 11.0 | 0.160 | 0.5315 | 0.0 |
| 106 | 4.51 | 11.0 | 0.185 | 0.5361 | 0.0 |
| 107 | 4.56 | 11.0 | 0.150 | 0.5109 | 0.0 |
| 108 | 4.60 | 11.0 | 0.144 | 0.5606 | 0.0 |
| 109 | 4.64 | 11.0 | 0.130 | 0.5891 | 0.0 |
| 110 | 4.70 | 10.9 | 0.173 | 0.5508 | 0.0 |
| 111 | 4.77 | 10.9 | 0.178 | 0.5464 | 0.0 |
| 112 | 4.82 | 10.9 | 0.161 | 0.5359 | 0.0 |
| 113 | 4.86 | 10.9 | 0.135 | 0.6080 | 0.0 |
| 114 | 4.89 | 10.9 | 0.117 | 0.5950 | 0.0 |
| 115 | 4.94 | 10.9 | 0.129 | 0.6584 | 0.0 |
| 116 | 4.98 | 10.9 | 0.175 | 0.5490 | 0.0 |
| 117 | 5.03 | 10.9 | 0.177 | 0.5458 | 0.0 |
| 118 | 5.08 | 10.9 | 0.186 | 0.5093 | 0.0 |
| 119 | 5.16 | 10.8 | 0.109 | 0.6736 | 0.0 |
| 120 | 5.22 | 10.8 | 0.110 | 0.5452 | 0.0 |
| 121 | 5.28 | 10.8 | 0.145 | 0.5636 | 0.0 |
| 122 | 5.32 | 10.8 | 0.168 | 0.6000 | 0.0 |
| 123 | 5.36 | 10.8 | 0.169 | 0.5297 | 0.0 |
| 124 | 5.40 | 10.8 | 0.179 | 0.5519 | 0.0 |
| 125 | 5.43 | 10.8 | 0.166 | 0.5680 | 0.0 |
| 126 | 5.47 | 10.8 | 0.180 | 0.5713 | 0.0 |
| 127 | 5.52 | 10.8 | 0.237 | 0.6512 | 0.1 |
| 128 | 5.58 | 10.7 | 0.128 | 0.6647 | 0.0 |
| 129 | 5.61 | 10.7 | 0.175 | 0.6690 | 0.0 |
| 130 | 5.69 | 10.7 | 0.182 | 0.6541 | 0.0 |
| 131 | 5.74 | 10.7 | 0.161 | 0.6804 | 0.0 |
| 132 | 5.80 | 10.7 | 0.156 | 0.6872 | 0.0 |
| 133 | 5.88 | 10.7 | 0.142 | 0.7587 | 0.0 |
| 134 | 5.94 | 10.6 | 0.148 | 0.7327 | 0.0 |
| 135 | 5.99 | 10.6 | 0.182 | 0.7541 | 0.0 |
| 136 | 6.06 | 10.6 | 0.163 | 0.7396 | 0.0 |
| 137 | 6.12 | 10.6 | 0.175 | 0.7012 | 0.0 |
| 138 | 6.17 | 10.6 | 0.146 | 0.7510 | 0.0 |
| 139 | 6.25 | 10.6 | 0.172 | 0.7579 | 0.0 |
| 140 | 6.33 | 10.5 | 0.203 | 0.7469 | 0.0 |
| 141 | 6.44 | 10.5 | 0.172 | 0.7556 | 0.0 |
| 142 | 6.56 | 10.5 | 0.135 | 0.7398 | 0.0 |
| 143 | 6.62 | 10.5 | 0.130 | 0.6879 | 0.0 |
| 144 | 6.70 | 10.4 | 0.127 | 0.7648 | 0.0 |
| 145 | 6.76 | 10.4 | 0.141 | 0.7290 | 0.0 |
| 146 | 6.80 | 10.4 | 0.138 | 0.6626 | 0.0 |
| 147 | 6.87 | 10.4 | 0.126 | 0.6249 | 0.0 |
| 148 | 7.00 | 10.3 | 0.205 | 0.7255 | 0.0 |
| 149 | 7.08 | 10.3 | 0.149 | 0.7512 | 0.0 |
| 150 | 7.15 | 10.3 | 0.133 | 0.7848 | 0.0 |
| 151 | 7.23 | 10.3 | 0.109 | 0.8794 | 0.0 |
| 152 | 7.31 | 10.3 | 0.211 | 0.6265 | 0.1 |
| 153 | 7.40 | 10.2 | 0.138 | 0.7094 | 0.0 |
| 154 | 7.47 | 10.2 | 0.160 | 0.8122 | 0.0 |
| 155 | 7.54 | 10.2 | 0.155 | 0.7423 | 0.0 |
| 156 | 7.58 | 10.2 | 0.114 | 0.7520 | 0.0 |
| 157 | 7.65 | 10.1 | 0.169 | 0.7147 | 0.0 |
| 158 | 7.75 | 10.1 | 0.204 | 0.7484 | 0.0 |
| 159 | 7.85 | 10.1 | 0.203 | 0.7115 | 0.0 |
| 160 | 7.93 | 10.1 | 0.151 | 0.7202 | 0.0 |
| 161 | 8.03 | 10.0 | 0.178 | 0.7615 | 0.0 |
| 162 | 8.31 | 9.9 | 0.228 | 0.9709 | 0.0 |
| 163 | 8.41 | 9.9 | 0.177 | 1.2811 | 0.0 |
| 164 | 8.79 | 9.8 | 0.130 | 0.8880 | 0.0 |
| 165 | 8.91 | 9.7 | 0.215 | 0.6806 | 0.1 |
| 166 | 9.01 | 9.7 | 0.118 | 0.6220 | 0.0 |
| 167 | 9.14 | 9.6 | 0.173 | 0.6419 | 0.0 |
| 168 | 9.26 | 9.6 | 0.144 | 0.6348 | 0.0 |
| 169 | 9.39 | 9.5 | 0.419 | 0.6253 | 0.2 |
| 170 | 9.63 | 9.5 | 0.197 | 0.6529 | 0.0 |
| 171 | 9.72 | 9.4 | 0.121 | 0.5642 | 0.0 |
| 172 | 9.85 | 9.4 | 0.278 | 0.6153 | 0.1 |
| 173 | 10.02 | 9.3 | 0.106 | 0.5166 | 0.0 |
| 174 | 10.18 | 9.2 | 0.148 | 0.5984 | 0.0 |
| 175 | 10.39 | 9.2 | 0.177 | 0.6221 | 0.0 |
| 176 | 10.54 | 9.1 | 0.215 | 0.6491 | 0.0 |
| 177 | 10.77 | 9.0 | 0.148 | 0.5749 | 0.0 |
| 178 | 10.88 | 9.0 | 0.141 | 0.6107 | 0.0 |
| 179 | 11.04 | 8.9 | 0.195 | 0.6166 | 0.0 |
| 180 | 11.17 | 8.9 | 0.182 | 0.5551 | 0.0 |
| 181 | 11.26 | 8.8 | 0.231 | 0.6170 | 0.1 |
| 182 | 11.38 | 8.8 | 0.154 | 0.6064 | 0.0 |
| 183 | 11.52 | 8.7 | 0.354 | 0.5548 | 0.2 |
| 184 | 11.77 | 8.6 | 0.412 | 0.4847 | 0.2 |
| 185 | 11.98 | 8.5 | 0.194 | 0.4893 | 0.0 |
| 186 | 12.20 | 8.4 | 0.221 | 0.5753 | 0.0 |
| 187 | 12.29 | 8.4 | 0.321 | 0.6446 | 0.1 |
| 188 | 12.73 | 8.2 | 0.515 | 0.4035 | 0.4 |
| 189 | 13.06 | 8.1 | 0.145 | 0.3263 | 0.0 |
| 190 | 13.37 | 7.9 | 0.224 | 0.3965 | 0.1 |
| 191 | 14.08 | 7.6 | 0.018 | 0.2856 | 0.0 |
| 192 | 14.34 | 7.5 | 0.090 | 0.3792 | 0.0 |

The heat capacity comes to 2.06 MJ/(m³ K), and the last column to 0.0397 W/(m K). The mean mode moves at 0.18 km/s and has a width of 0.45 THz, against a mean spacing between branches of 14.38/192 = 0.075 THz. Weighted by the particle conductivity, the median speed is 0.81 km/s, the median lifetime 2.6 ps and the median mean free path 2.1 nm.

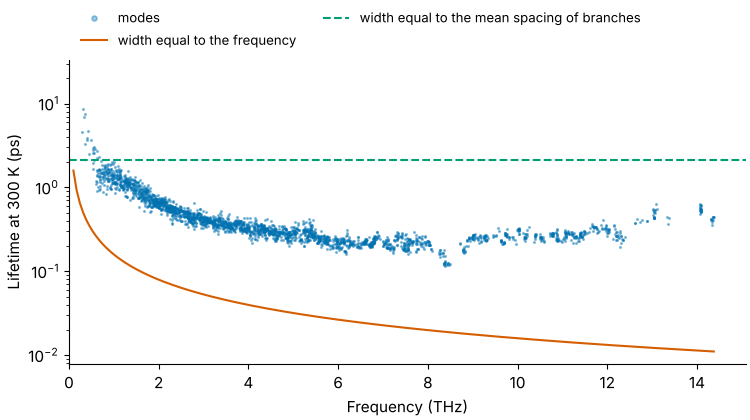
The lifetimes at 300 K of 2,500 modes of F1, picked at random from the mesh's distinct wave vectors. Modes below the dashed line overlap their neighbours, as do some above it where branches crowd. Below the solid line a mode would hardly oscillate, and none of those drawn lies there.

### The conductivity

Conductivities are in W/(m K). x, y and z are the Cartesian axes in which the conventional cell's unit vectors are a = (1.000, 0.003, 0.000), b = (0.082, 0.997, 0.005), c = (0.177, 0.315, 0.933).

| T (K) | xx | yy | zz | yz | xz | xy | Mean as particles | Mean between branches | Mean in total | Width ÷ frequency, capped at 100%, mean by heat capacity |
| --- | --- | --- | --- | --- | --- | --- | --- | --- | --- | --- |
| 50 | 0.456 | 0.386 | 0.265 | −0.006 | −0.013 | −0.011 | 0.263 | 0.106 | 0.369 | 1.7% |
| 100 | 0.387 | 0.337 | 0.258 | −0.005 | −0.007 | −0.006 | 0.119 | 0.208 | 0.327 | 3.8% |
| 150 | 0.389 | 0.344 | 0.276 | −0.005 | −0.005 | −0.005 | 0.079 | 0.258 | 0.336 | 5.7% |
| 200 | 0.393 | 0.351 | 0.290 | −0.005 | −0.004 | −0.004 | 0.059 | 0.285 | 0.344 | 7.5% |
| 300 | 0.395 | 0.359 | 0.307 | −0.005 | −0.002 | −0.004 | 0.040 | 0.314 | 0.354 | 11.2% |
| 400 | 0.395 | 0.363 | 0.317 | −0.005 | −0.001 | −0.003 | 0.030 | 0.328 | 0.358 | 14.8% |
| 500 | 0.394 | 0.365 | 0.324 | −0.005 | 0.000 | −0.003 | 0.024 | 0.337 | 0.361 | 18.5% |
| 600 | 0.392 | 0.366 | 0.328 | −0.005 | 0.000 | −0.003 | 0.020 | 0.342 | 0.362 | 22.2% |
| 750 | 0.388 | 0.365 | 0.333 | −0.005 | 0.000 | −0.002 | 0.016 | 0.346 | 0.362 | 27.7% |
| 900 | 0.384 | 0.364 | 0.336 | −0.005 | 0.000 | −0.002 | 0.013 | 0.348 | 0.361 | 33.2% |

At 300 K the principal values are 0.306, 0.359 and 0.396, and the terms between branches give 89% of the mean. From 300 to 600 K the mean goes as T to the power 0.03, where particles with a classical heat capacity would give −1. The value at 50 K hangs on few modes, and is the least sure.

With the heat capacity C, the mean conductivity gives the diffusivity κ/C, which sets how fast a change of temperature spreads, and the effusivity √(κC), which sets how much heat a surface takes up.

| T (K) | κ (W/(m K)) | C (MJ/(m³ K)) | Diffusivity (mm²/s) | Effusivity (W √s/(m² K)) |
| --- | --- | --- | --- | --- |
| 100 | 0.327 | 1.45 | 0.226 | 690 |
| 300 | 0.354 | 2.06 | 0.172 | 850 |
| 600 | 0.362 | 2.16 | 0.167 | 880 |

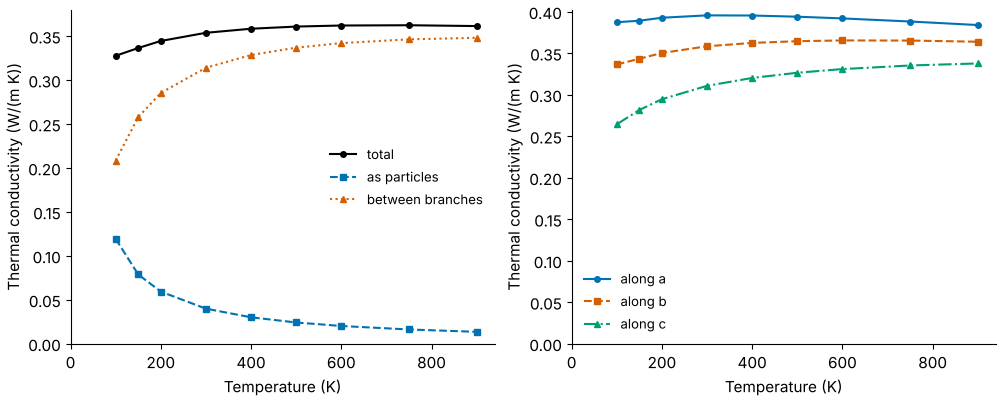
The lattice's thermal conductivity of F1, from the first run (on a mesh, with Lorentzian lines), as the mean over directions with its two parts (left), and in total along the conventional cell's axes (right).

### Which phonons carry it

| Frequency (THz) | Particle conductivity at 300 K (mW/(m K)) |
| --- | --- |
| 0.00 to 0.72 | 24.9 |
| 0.72 to 1.44 | 5.7 |
| 1.44 to 2.16 | 2.3 |
| 2.16 to 2.88 | 1.4 |
| 2.88 to 3.59 | 0.9 |
| 3.59 to 4.31 | 0.8 |
| 4.31 to 5.03 | 0.6 |
| 5.03 to 5.75 | 0.5 |
| 5.75 to 6.47 | 0.3 |
| 6.47 to 7.19 | 0.2 |
| 7.19 to 7.91 | 0.3 |
| 7.91 to 8.63 | 0.1 |
| 8.63 to 9.34 | 0.3 |
| 9.34 to 10.06 | 0.2 |
| 10.06 to 10.78 | 0.1 |
| 10.78 to 11.50 | 0.2 |
| 11.50 to 12.22 | 0.4 |
| 12.22 to 12.94 | 0.5 |
| 12.94 to 13.66 | 0.1 |
| 13.66 to 14.38 | 0.0 |

| Mean free path up to (nm) | Share of the particle conductivity |
| --- | --- |
| 0.030 | 0.5% |
| 0.060 | 4.0% |
| 0.12 | 13.0% |
| 0.24 | 22.9% |
| 0.48 | 32.7% |
| 0.96 | 39.3% |
| 1.9 | 48.2% |
| 3.9 | 60.6% |
| 7.7 | 75.1% |

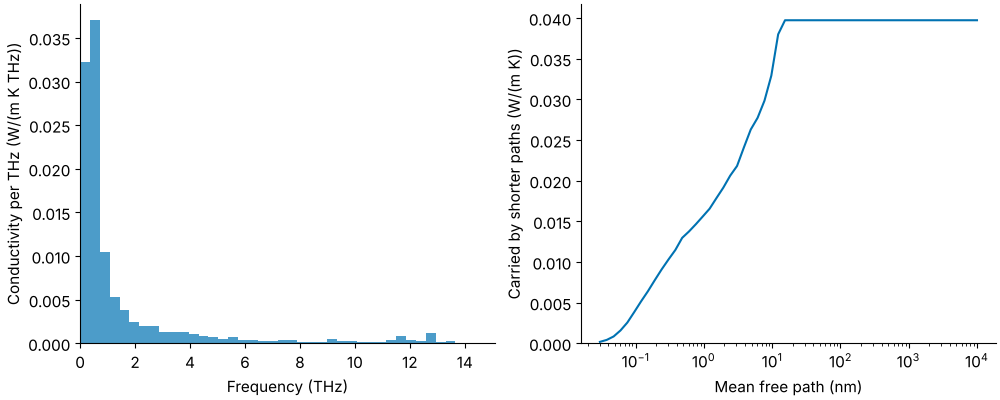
Which phonons of F1 carry the particle part of the conductivity at 300 K, by frequency (left) and accumulated over mean free path (right). Half of it comes from under 0.5 THz, and half from paths shorter than 2.1 nm.

Walls a distance L apart add a rate of about v/L to each mode. This is the mean conductivity with them, taking the terms between branches as unchanged, beside that of an isotopically pure crystal.

| T (K) | Large crystal | L = 10 nm | L = 30 nm | L = 100 nm | L = 1,000 nm | No isotopes |
| --- | --- | --- | --- | --- | --- | --- |
| 100 | 0.327 | 0.275 | 0.296 | 0.314 | 0.326 | 0.328 |
| 300 | 0.354 | 0.344 | 0.349 | 0.352 | 0.353 | 0.354 |
| 600 | 0.362 | 0.359 | 0.361 | 0.362 | 0.362 | 0.362 |

### Convergence

At 300 K, as means over directions in W/(m K):

| Run | Wave vectors | Range of the constants (Å) | As particles | Between branches | Total |
| --- | --- | --- | --- | --- | --- |
| Main | 72 | 5.82 | 0.040 | 0.314 | 0.354 |
| Coarser mesh | 24 | 5.82 | 0.028 | 0.314 | 0.342 |
| Coarser mesh and shorter range | 24 | 4.78 | 0.029 | 0.314 | 0.343 |

The bar below also uses the test against r²SCAN+rVV10 that was made for the thermal expansion, in which the potential's harmonic forces were 0.97 times DFT's, and its anharmonic ones 0.99 times.

The runs' differences give an error bar on the mean at 300 K. Where the finer mesh gives more, what a mesh misses is taken to go as its spacing. The particle part goes as the harmonic constants to the power 3.5, over the square of the cubic ones, and the coherence roughly as the root of the harmonic ones. Scaling each set to match DFT's forces gives the last two rows.

| Source | Arithmetic | Change (W/(m K)) |
| --- | --- | --- |
| Mesh, carried on to an endless one | (0.354 − 0.342)/(∛(72/24) − 1) | 0.027 |
| Range of the constants | 0.343 − 0.342 | 0.001 |
| The potential against DFT, in the particle part | 0.040 × (0.99²/0.97^3.5 − 1) | 0.004 |
| The potential against DFT, in the coherence | 0.314 × (1/√0.97 − 1) | 0.005 |

The root of the sum of their squares is 0.028 W/(m K).

A finite mesh misses the longest sound waves, and relaxation times treat collisions that keep the crystal momentum as if they resisted the flow. Both tend to make the value too low, and leaving out four-phonon scattering and defects makes it too high.

## The polymorph's values

At 300 K the mean is 0.35 ± 0.03 W/(m K). That bar is the mean's alone, and covers the mesh and the range of the third-order constants, and the potential's difference from DFT. It doesn't cover the harmonic supercell's size, four-phonon scattering, the shift of frequencies with temperature or defects, which may matter more.

At 300 K F1 conducts 0.395, 0.358 and 0.311 W/(m K) along its conventional axes a, b and c. Half of its particle part comes from mean free paths under 2.1 nm, and grains of 30 nm would bring the mean down to 0.349 W/(m K).

In F1 the modes' widths at 300 K average 11% of their frequencies, counting none as over 100%, and modes wider than their frequency hold 0.0% of the heat capacity. The theory takes the widths to be small, so the value is far rougher than its bar. This is the lattice's part alone. If it is a metal, as in the DFT that relaxed it, the electrons carry heat too and scatter the phonons, and both are left out. In F1 42% of the rms force at 300 K isn't harmonic, so its values at that temperature and above are rough. No separate long-range electric term is added to the phonons, so the splitting of longitudinal from transverse optical modes is missing at Γ and rough near it. The values are for a perfect crystal, and assume that the phase survives at each temperature.



## Warnings and later runs

These are from the report's output for this calculation, and apply here too.

The terms between branches here have Lorentzian lines, which overstate the pairs of modes that lie far apart in frequency. A rough test took the modes as damped oscillators instead, with 16 wave vectors, a small supercell and the widths found before. At 300 K it lowers the mean conductivity of F1 by 7%, or 8% in the worst direction. So the values with Lorentzians are probably too high by about that much, which their bars don't cover.

Further known sources of error: the Lorentzian lines, which overstate the terms between branches.
